# Phonon polaritons: Ba5MgZnFeAgBr18, polymorph F1

The nominal charges in Ba5MgZnFeAgBr18 are Ba +2, Mg +2, Zn +2, Fe +2, Ag +2 and Br -1.

The state of this polymorph that was run is F3-1.

The modes are from r²SCAN+rVV10 with a Hubbard U of 1.39 eV on Ag and 4.16 eV on Fe, and the response to a field from HSE06, in our DFT code. The log of the vibrations tells of the spins and the U.

Light and a polar vibration of the same frequency mix into a phonon polariton. Its wave vector is k = 2πν√ε(ν), where ε(ν) is ε∞ plus each mode's S/(ν₀² − ν²). The strengths S follow from the Born charges and the modes, and are printed in the log of the infrared spectrum.

With ε∞ of 3.750, 3.634 and 3.685 along x, y and z, and without damping, these give the following. A dash marks a negative permittivity, at which no wave travels. Only the diagonal is used, which is approximate in a crystal of this low symmetry.

| cm⁻¹ | ε xx | ε yy | ε zz | k/2π along x, y, z's fields (cm⁻¹) |
| --- | --- | --- | --- | --- |
| 5.4 | 11.08 | 9.92 | 10.12 | 18 17 17 |
| 10.4 | 11.36 | 10.12 | 10.32 | 35 33 33 |
| 15.4 | 11.97 | 10.52 | 10.75 | 53 50 50 |
| 20.4 | 13.72 | 11.38 | 11.85 | 76 69 70 |
| 25.4 | 9.30 | 11.71 | 10.32 | 77 87 82 |
| 30.4 | -5.98 | 8.82 | -4.55 | – 90 – |
| 35.4 | 2.73 | -1.07 | 8.51 | 59 – 103 |
| 40.4 | 8.62 | 9.75 | 6.02 | 119 126 99 |
| 45.4 | 16.85 | 13.50 | 11.66 | 186 167 155 |
| 50.4 | 6.90 | 16.20 | 15.50 | 132 203 198 |
| 55.4 | 6.56 | -4.87 | 10.77 | 142 – 182 |
| 60.4 | 9.00 | 3.00 | 13.23 | 181 105 220 |
| 65.4 | 19.95 | 3.44 | 11.10 | 292 121 218 |
| 70.4 | 7.25 | 7.08 | 10.37 | 190 187 227 |
| 75.4 | 36.47 | 12.48 | 11.03 | 455 266 250 |
| 80.4 | 7.42 | 4.97 | -26.11 | 219 179 – |
| 85.4 | 2.80 | -3.58 | -12.65 | 143 – – |
| 90.4 | -9.85 | 2.33 | 7.85 | – 138 253 |
| 95.4 | 0.23 | 3.90 | 2.61 | 46 188 154 |
| 100.4 | -4.95 | 5.98 | 10.23 | – 245 321 |
| 105.4 | -3.11 | -4.97 | 25.77 | – – 535 |
| 110.4 | 1.36 | 7.64 | -17.55 | 129 305 – |
| 115.4 | 1.82 | 3.82 | -1.54 | 156 226 – |
| 120.4 | 5.73 | 17.05 | 1.74 | 288 497 159 |
| 125.4 | 2.07 | -3.51 | -1.78 | 181 – – |
| 130.4 | -5.61 | -6.99 | -0.80 | – – – |
| 135.4 | 2.81 | 0.69 | 2.95 | 227 112 233 |
| 140.4 | -0.09 | -3.64 | 0.01 | – – 15 |
| 145.4 | 0.44 | -0.29 | 1.68 | 97 – 188 |
| 150.4 | 1.37 | 0.18 | 2.69 | 176 64 246 |
| 155.4 | 2.09 | 1.42 | 3.41 | 225 185 287 |
| 160.4 | 2.54 | 2.16 | 4.25 | 256 235 331 |
| 165.4 | 2.90 | 2.81 | 6.03 | 282 277 406 |
| 170.4 | 3.23 | 3.25 | 2.92 | 306 307 291 |
| 175.4 | 80.83 | 47.58 | 2106.24 | 1577 1210 8050 |
| 180.4 | 3.57 | 5.90 | 0.66 | 341 438 146 |
| 185.4 | 3.82 | 5.90 | 2.54 | 363 450 295 |
| 190.4 | 4.06 | -4.49 | 2.95 | 384 – 327 |
| 195.4 | 4.39 | 0.68 | 3.88 | 409 161 385 |
| 200.4 | 4.73 | 1.75 | 4.64 | 436 265 432 |
| 205.4 | 5.15 | 2.31 | 5.57 | 466 312 485 |
| 210.4 | 5.72 | 2.72 | 7.03 | 503 347 558 |
| 215.4 | 6.57 | 3.11 | 10.24 | 552 380 689 |
| 220.4 | 8.30 | 3.88 | 27.01 | 635 434 1145 |
| 225.4 | 11.08 | 2.91 | -16.32 | 750 385 – |
| 230.4 | 157.95 | 5.41 | 0.93 | 2896 536 222 |
| 235.4 | 0.99 | 4.02 | -1.04 | 235 472 – |
| 240.4 | 19.70 | 6.34 | 1.44 | 1067 605 288 |
| 245.4 | -8.44 | 2.96 | 0.25 | – 422 123 |
| 250.4 | -1.99 | 4.33 | 1.30 | – 521 286 |
| 255.4 | 0.16 | 5.74 | 2.14 | 101 612 373 |
| 260.4 | 0.93 | 9.30 | 3.35 | 251 794 476 |
| 265.4 | -5.84 | -65.99 | -5.17 | – – – |
| 270.4 | 0.60 | -2.90 | 0.63 | 210 – 214 |
| 275.4 | 1.22 | -0.14 | 1.34 | 305 – 319 |
| 280.4 | 1.57 | 0.87 | 1.69 | 351 262 364 |
| 285.4 | 1.81 | 1.41 | 1.91 | 384 339 394 |
| 290.4 | 2.00 | 1.75 | 2.07 | 411 384 418 |
| 295.4 | 2.15 | 1.98 | 2.20 | 433 416 439 |
| 300.4 | 2.28 | 2.16 | 2.31 | 453 441 457 |
| 305.4 | 2.38 | 2.30 | 2.40 | 471 463 474 |
| 310.4 | 2.47 | 2.41 | 2.48 | 488 482 489 |
| 315.4 | 2.55 | 2.50 | 2.55 | 504 499 504 |
| 320.4 | 2.62 | 2.58 | 2.62 | 519 514 518 |
| 325.4 | 2.69 | 2.65 | 2.67 | 533 529 532 |
| 330.4 | 2.74 | 2.71 | 2.72 | 547 543 545 |
| 335.4 | 2.79 | 2.76 | 2.77 | 561 557 558 |
| 340.4 | 2.84 | 2.80 | 2.81 | 574 570 571 |
| 345.4 | 2.88 | 2.85 | 2.85 | 587 583 583 |

Where some of the whole tensor's principal values are negative and others positive the crystal is hyperbolic, and guides light on cones. These are the ranges over which the number of negative values stays the same, leaving out those narrower than 3 cm⁻¹:

| From (cm⁻¹) | To (cm⁻¹) | Signs |
| --- | --- | --- |
| 131 | 135 | one principal value negative |
| 140 | 143 | one principal value negative |
| 147 | 150 | one principal value negative |
| 188 | 194 | one principal value negative |
| 223 | 231 | one principal value negative |
| 235 | 240 | one principal value negative |
| 242 | 256 | one principal value negative |
| 258 | 262 | one principal value negative |
| 268 | 277 | one principal value negative |

A flat face binds a surface polariton near where ε rises through −1, and a small sphere resonates where it rises through −2. Taking each axis as if it were isotropic, and leaving out crossings that lie within 1 cm⁻¹ of a mode with strength along that axis:

| Axis | ε = −1 (cm⁻¹) | ε = −2 (cm⁻¹) |
| --- | --- | --- |
| x | 80, 95, 101, 131, 138, 144, 235, 252, 267 | 79, 95, 101, 144, 250, 266 |
| y | 35, 56, 59, 106, 115, 132, 141, 145, 148, 192, 273 | 35, 56, 106, 132, 145, 148, 192, 271 |
| z | 120, 235, 243, 267 | 177, 266 |

With a break of under 0.5 cm⁻¹ taken as none, the widest band in which ε is under −1 is 242.0–252.4 cm⁻¹ along x, 265.0–273.1 cm⁻¹ along y and 222.7–235.5 cm⁻¹ along z. Such a band can end within 1 cm⁻¹ of a mode, and so at a crossing that the table leaves out.

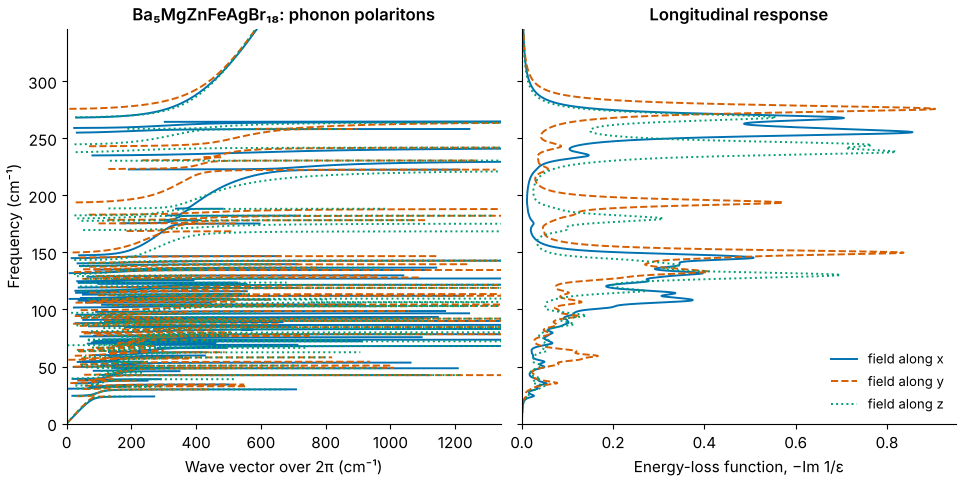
Left: the dispersion of light in polymorph F1 of Ba5MgZnFeAgBr18, without damping, for a field along each Cartesian axis. No wave travels where a curve is missing. Right: the energy-loss function with the assumed widths, which peaks at the longitudinal frequencies.

The widest ranges over which it is hyperbolic without a break, on a grid with steps of 0.06 cm⁻¹, are 119–138, 223–240 and 242–256 cm⁻¹.
